# Phonon polaritons: NaCr3Cl8O, polymorph F1

The nominal charges in NaCr3Cl8O are Na +1, Cr +3, Cl -1 and O -2.

The state of this polymorph that was run is S1.

The modes are from r²SCAN+rVV10 with a Hubbard U of 3.52 eV on Cr, and the response to a field from HSE06, in our DFT code. The log of the vibrations tells of the spins and the U.

Light and a polar vibration of the same frequency mix into a phonon polariton. Its wave vector is k = 2πν√ε(ν), where ε(ν) is ε∞ plus each mode's S/(ν₀² − ν²). The strengths S follow from the Born charges and the modes, and are printed in the log of the infrared spectrum.

With ε∞ of 3.018, 3.743 and 3.856 along x, y and z, and without damping, these give the following. A dash marks a negative permittivity, at which no wave travels. Only the diagonal is used, which is approximate in a crystal of this low symmetry.

| cm⁻¹ | ε xx | ε yy | ε zz | k/2π along x, y, z's fields (cm⁻¹) |
| --- | --- | --- | --- | --- |
| 10.4 | 4.28 | 6.42 | 6.99 | 22 26 27 |
| 20.4 | 4.30 | 6.44 | 7.08 | 42 52 54 |
| 30.4 | 4.33 | 6.47 | 7.34 | 63 77 82 |
| 40.4 | 4.38 | 6.52 | 5.37 | 85 103 94 |
| 50.4 | 4.48 | 6.60 | 7.61 | 107 129 139 |
| 60.4 | 4.47 | 6.70 | 6.57 | 128 156 155 |
| 70.4 | 4.62 | 6.85 | 7.17 | 151 184 189 |
| 80.4 | 4.82 | 7.06 | 7.67 | 176 214 223 |
| 90.4 | 5.16 | 7.45 | 8.53 | 205 247 264 |
| 100.4 | 5.93 | 7.51 | 10.70 | 245 275 328 |
| 110.4 | 8.65 | 19.56 | 95.20 | 325 488 1077 |
| 120.4 | 4.01 | 4.81 | 2.29 | 241 264 182 |
| 130.4 | -5258.12 | -1440.43 | -728.88 | – – – |
| 140.4 | 8.33 | 18.05 | 10.73 | 405 597 460 |
| 150.4 | 2.87 | 5.96 | 5.04 | 255 367 338 |
| 160.4 | 3.45 | 7.28 | 5.55 | 298 433 378 |
| 170.4 | 3.82 | 5.13 | 5.96 | 333 386 416 |
| 180.4 | 4.00 | 5.71 | 6.31 | 361 431 453 |
| 190.4 | 5.41 | 6.91 | 6.92 | 443 500 501 |
| 200.4 | 7.01 | 8.53 | 7.13 | 531 585 535 |
| 210.4 | 9.97 | 9.96 | 7.43 | 664 664 573 |
| 220.4 | -0.31 | 7.10 | 8.20 | – 587 631 |
| 230.4 | 3.24 | 9.54 | 23.57 | 415 712 1119 |
| 240.4 | 2.65 | 14.22 | 10.74 | 391 906 788 |
| 250.4 | 0.47 | 7.84 | -24.41 | 171 701 – |
| 260.4 | 3.03 | 17.77 | 8.88 | 453 1098 776 |
| 270.4 | 3.27 | 19.25 | 35.17 | 489 1186 1604 |
| 280.4 | 3.33 | 9.31 | 19.77 | 512 856 1247 |
| 290.4 | 3.39 | 18.98 | -26.91 | 535 1265 – |
| 300.4 | 3.73 | 56.85 | 3.71 | 581 2265 578 |
| 310.4 | 3.86 | -13.79 | -0.70 | 609 – – |
| 320.4 | 4.34 | -2.89 | 3.43 | 667 – 594 |
| 330.4 | 11.25 | 10.19 | 13.65 | 1108 1054 1221 |
| 340.4 | 4.12 | 3.71 | -7.06 | 691 656 – |
| 350.4 | 5.58 | -5.17 | -0.63 | 828 – – |
| 360.4 | 9.91 | -1.57 | 1.51 | 1135 – 443 |
| 370.4 | 22.84 | 4.17 | 25.15 | 1770 756 1858 |
| 380.4 | -1.24 | 0.11 | 1.02 | – 127 385 |
| 390.4 | 0.64 | 0.72 | 1.86 | 312 330 532 |
| 400.4 | 1.37 | 1.13 | 2.30 | 468 425 607 |
| 410.4 | 1.76 | 1.44 | 2.61 | 544 493 663 |
| 420.4 | 2.01 | 1.69 | 2.85 | 596 547 710 |
| 430.4 | 2.18 | 1.90 | 3.05 | 636 593 752 |
| 440.4 | 2.32 | 2.07 | 3.23 | 670 634 791 |
| 450.4 | 2.42 | 2.22 | 3.38 | 700 671 828 |
| 460.4 | 2.50 | 2.35 | 3.52 | 728 705 864 |
| 470.4 | 2.57 | 2.46 | 3.65 | 754 738 899 |
| 480.4 | 2.63 | 2.56 | 3.78 | 780 769 933 |
| 490.4 | 2.69 | 2.65 | 3.90 | 804 799 968 |
| 500.4 | 2.74 | 2.74 | 4.02 | 828 828 1003 |
| 510.4 | 2.79 | 2.81 | 4.15 | 852 856 1040 |
| 520.4 | 2.84 | 2.89 | 4.28 | 876 884 1077 |
| 530.4 | 2.88 | 2.96 | 4.43 | 901 912 1116 |
| 540.4 | 2.94 | 3.03 | 4.60 | 926 941 1158 |
| 550.4 | 3.00 | 3.10 | 4.79 | 953 970 1204 |
| 560.4 | 3.07 | 3.18 | 5.01 | 982 1000 1255 |
| 570.4 | 3.17 | 3.28 | 5.30 | 1016 1033 1313 |
| 580.4 | 3.32 | 3.40 | 5.68 | 1057 1071 1383 |
| 590.4 | 3.59 | 3.61 | 6.23 | 1118 1122 1473 |
| 600.4 | 4.30 | 4.12 | 7.17 | 1245 1219 1608 |
| 610.4 | 15.37 | 11.72 | 12.93 | 2393 2090 2195 |
| 620.4 | 0.96 | 1.86 | 8.96 | 607 847 1857 |
| 630.4 | 2.09 | 2.65 | 16.02 | 912 1026 2523 |
| 640.4 | -1.50 | 0.68 | -273.89 | – 529 – |
| 650.4 | 2.24 | 2.82 | -8.46 | 974 1093 – |
| 660.4 | 2.42 | 2.95 | -2.63 | 1026 1134 – |
| 670.4 | 2.51 | 3.02 | -0.61 | 1062 1166 – |
| 680.4 | 2.57 | 3.08 | 0.42 | 1091 1194 440 |
| 690.4 | 2.62 | 3.12 | 1.05 | 1117 1220 707 |
| 700.4 | 2.65 | 3.16 | 1.48 | 1140 1244 851 |
| 710.4 | 2.68 | 3.19 | 1.78 | 1163 1268 949 |
| 720.4 | 2.70 | 3.21 | 2.02 | 1185 1291 1024 |
| 730.4 | 2.72 | 3.24 | 2.20 | 1206 1314 1084 |
| 740.4 | 2.74 | 3.26 | 2.35 | 1226 1337 1136 |
| 750.4 | 2.76 | 3.28 | 2.48 | 1246 1359 1181 |
| 760.4 | 2.77 | 3.30 | 2.58 | 1266 1381 1222 |
| 770.4 | 2.78 | 3.31 | 2.67 | 1285 1402 1260 |
| 780.4 | 2.79 | 3.33 | 2.75 | 1305 1424 1294 |
| 790.4 | 2.80 | 3.34 | 2.82 | 1324 1445 1327 |
| 800.4 | 2.81 | 3.36 | 2.88 | 1343 1466 1358 |
| 810.4 | 2.82 | 3.37 | 2.93 | 1361 1487 1388 |
| 820.4 | 2.83 | 3.38 | 2.98 | 1380 1508 1417 |
| 830.4 | 2.84 | 3.39 | 3.02 | 1399 1529 1444 |
| 840.4 | 2.84 | 3.40 | 3.06 | 1417 1550 1471 |

Where some of the whole tensor's principal values are negative and others positive the crystal is hyperbolic, and guides light on cones. These are the ranges over which the number of negative values stays the same, leaving out those narrower than 3 cm⁻¹:

| From (cm⁻¹) | To (cm⁻¹) | Signs |
| --- | --- | --- |
| 111 | 114 | one principal value negative |
| 115 | 121 | one principal value negative |
| 214 | 222 | one principal value negative |
| 287 | 296 | one principal value negative |
| 298 | 302 | one principal value negative |
| 302 | 309 | two negative |
| 309 | 328 | one principal value negative |
| 331 | 335 | one principal value negative |
| 336 | 344 | one principal value negative |
| 344 | 352 | two negative |
| 352 | 367 | one principal value negative |
| 367 | 371 | two negative |
| 374 | 378 | two negative |
| 378 | 387 | one principal value negative |
| 612 | 623 | one principal value negative |
| 640 | 676 | one principal value negative |

A flat face binds a surface polariton near where ε rises through −1, and a small sphere resonates where it rises through −2. Taking each axis as if it were isotropic, and leaving out crossings that lie within 1 cm⁻¹ of a mode with strength along that axis:

| Axis | ε = −1 (cm⁻¹) | ε = −2 (cm⁻¹) |
| --- | --- | --- |
| x | 117, 124, 132, 219, 381, 616 | 117, 124, 132, 218, 370, 379, 615 |
| y | 116, 166, 244, 266, 269, 272, 299, 323, 339, 363, 373, 614 | 116, 244, 266, 269, 272, 322, 338, 358, 614 |
| z | 113, 117, 251, 296, 299, 310, 349, 374, 668 | 113, 117, 251, 296, 299, 308, 347, 373, 663 |

With a break of under 0.5 cm⁻¹ taken as none, the widest band in which ε is under −1 is 370.7–381.1 cm⁻¹ along x, 302.2–323.5 cm⁻¹ along y and 640.0–667.8 cm⁻¹ along z. Such a band can end within 1 cm⁻¹ of a mode, and so at a crossing that the table leaves out.

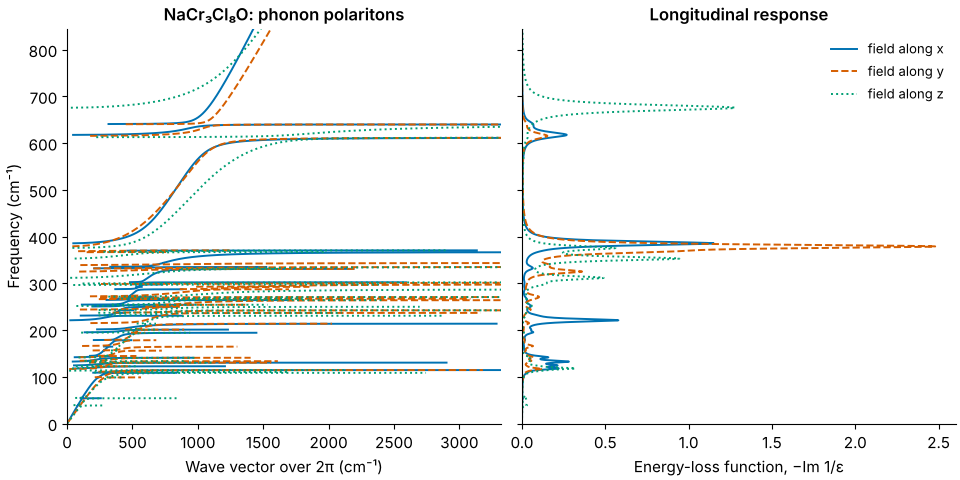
Left: the dispersion of light in polymorph F1 of NaCr3Cl8O, without damping, for a field along each Cartesian axis. No wave travels where a curve is missing. Right: the energy-loss function with the assumed widths, which peaks at the longitudinal frequencies.

The widest ranges over which it is hyperbolic without a break, on a grid with steps of 0.14 cm⁻¹, are 331–371, 640–676 and 298–328 cm⁻¹.
